# Phonon polaritons: YbVPSe2NO13, polymorph F3

The nominal charges in YbVPSe2NO13 are Yb +3, V +5, P +5, Se +4, N +5 and O -2.

The state of this polymorph that was run is F3-1.

The modes are from r²SCAN+rVV10 with a Hubbard U of 3.94 eV on Yb, and the response to a field from HSE06, in our DFT code. The log of the vibrations tells of the spins and the U.

Light and a polar vibration of the same frequency mix into a phonon polariton. Its wave vector is k = 2πν√ε(ν), where ε(ν) is ε∞ plus each mode's S/(ν₀² − ν²). The strengths S follow from the Born charges and the modes, and are printed in the log of the infrared spectrum.

With ε∞ of 3.640, 3.101 and 3.001 along x, y and z, and without damping, these give the following. A dash marks a negative permittivity, at which no wave travels. Only the diagonal is used, which is approximate in a crystal of this low symmetry.

| cm⁻¹ | ε xx | ε yy | ε zz | k/2π along x, y, z's fields (cm⁻¹) |
| --- | --- | --- | --- | --- |
| 25.4 | 13.99 | 8.04 | 8.28 | 95 72 73 |
| 50.4 | 9.22 | -9.82 | 6.33 | 153 – 127 |
| 75.4 | 16.67 | 5.81 | 7.35 | 308 182 204 |
| 100.4 | 9.18 | 5.07 | 6.92 | 304 226 264 |
| 125.4 | 20.81 | 14.28 | 8.94 | 572 474 375 |
| 150.4 | 25.34 | 6.48 | -19.07 | 757 383 – |
| 175.4 | 23.61 | 8.37 | 6.11 | 852 507 434 |
| 200.4 | -64.11 | -58.46 | -43.19 | – – – |
| 225.4 | 12.24 | 3.28 | -14.55 | 788 408 – |
| 250.4 | 51.92 | 6.51 | 11.93 | 1804 639 865 |
| 275.4 | 350.41 | 7.19 | 6.01 | 5155 738 675 |
| 300.4 | 2.68 | 1.04 | 0.86 | 492 306 278 |
| 325.4 | -26.63 | 3.40 | 2.96 | – 600 559 |
| 350.4 | -21.39 | 3.12 | 2.99 | – 619 606 |
| 375.4 | 1.88 | 3.99 | 9.00 | 515 750 1126 |
| 400.4 | -3.58 | 4.41 | 3.09 | – 841 704 |
| 425.4 | 11.65 | 9.84 | 11.11 | 1452 1335 1418 |
| 450.4 | 17.15 | 2.56 | 2.74 | 1865 720 745 |
| 475.4 | -17.78 | -1.12 | 2.14 | – – 695 |
| 500.4 | -1.48 | 2.07 | 2.19 | – 720 741 |
| 525.4 | 1.24 | 3.20 | 4.43 | 586 940 1105 |
| 550.4 | 2.55 | 3.88 | 3.08 | 879 1084 966 |
| 575.4 | 5.43 | 10.03 | 2.99 | 1341 1822 994 |
| 600.4 | 12.32 | 3.59 | 12.50 | 2107 1138 2123 |
| 625.4 | 2.40 | 7.25 | 2.26 | 968 1684 941 |
| 650.4 | 2.52 | 1.96 | 3.07 | 1033 910 1140 |
| 675.4 | 7.17 | 2.91 | 4.08 | 1808 1151 1364 |
| 700.4 | -5.81 | 3.43 | 3.91 | – 1297 1385 |
| 725.4 | 1.04 | 3.63 | 4.95 | 740 1382 1614 |
| 750.4 | 3.82 | 5.07 | 8.69 | 1468 1689 2213 |
| 775.4 | -3.10 | -4.43 | -22.26 | – – – |
| 800.4 | 2.57 | 2.49 | 0.23 | 1284 1262 382 |
| 825.4 | 3.63 | 3.67 | 2.22 | 1572 1582 1229 |
| 850.4 | 4.98 | 5.09 | 4.03 | 1898 1918 1707 |
| 875.4 | 8.00 | 4.57 | 8.40 | 2476 1872 2537 |
| 900.4 | -241.49 | -8.92 | -5.14 | – – – |
| 925.4 | -4.10 | -6.63 | -2.12 | – – – |
| 950.4 | 48.91 | 3.90 | 4.46 | 6647 1877 2007 |
| 975.4 | -4.06 | 2.43 | 0.47 | – 1520 671 |
| 1000.4 | -0.38 | 3.78 | 1.93 | – 1946 1390 |
| 1025.4 | 0.97 | 25.39 | 5.71 | 1010 5166 2451 |
| 1050.4 | 0.73 | 0.41 | 2.29 | 896 675 1588 |
| 1075.4 | 1.47 | 4.17 | 0.61 | 1306 2195 842 |
| 1100.4 | 2.15 | 4.71 | 2.43 | 1614 2388 1715 |
| 1125.4 | 1.84 | 3.92 | 2.67 | 1526 2228 1840 |
| 1150.4 | 1.93 | -2.35 | -0.55 | 1600 – – |
| 1175.4 | 2.88 | 6.32 | 6.31 | 1994 2954 2952 |
| 1200.4 | 2.29 | 1.12 | 0.95 | 1817 1271 1171 |
| 1225.4 | 2.48 | 1.79 | 1.51 | 1930 1641 1504 |
| 1250.4 | 2.63 | 2.13 | 1.76 | 2027 1825 1661 |
| 1275.4 | 2.76 | 2.38 | 1.94 | 2119 1969 1776 |
| 1300.4 | 2.90 | 2.63 | 2.08 | 2214 2109 1877 |
| 1325.4 | 3.06 | 2.97 | 2.23 | 2318 2285 1980 |
| 1350.4 | 3.33 | 3.87 | 2.52 | 2464 2658 2142 |
| 1375.4 | 2.88 | 0.38 | 1.23 | 2334 846 1524 |
| 1400.4 | 3.17 | 1.18 | 2.04 | 2495 1524 2000 |
| 1425.4 | 3.61 | 1.94 | 2.19 | 2709 1983 2111 |
| 1450.4 | 4.33 | 2.25 | 2.28 | 3019 2178 2190 |
| 1475.4 | 8.78 | 3.01 | 2.38 | 4372 2560 2275 |
| 1500.4 | -3.64 | 2.07 | 2.31 | – 2158 2279 |
| 1525.4 | 1.23 | 2.31 | 2.39 | 1694 2319 2358 |
| 1550.4 | 1.96 | 2.41 | 2.43 | 2171 2405 2417 |
| 1575.4 | 2.28 | 2.47 | 2.46 | 2377 2476 2472 |
| 1600.4 | 2.46 | 2.52 | 2.49 | 2510 2540 2525 |
| 1625.4 | 2.59 | 2.56 | 2.52 | 2613 2601 2578 |
| 1650.4 | 2.68 | 2.59 | 2.54 | 2701 2658 2629 |
| 1675.4 | 2.75 | 2.62 | 2.56 | 2778 2714 2680 |
| 1700.4 | 2.81 | 2.65 | 2.58 | 2850 2768 2730 |
| 1725.4 | 2.86 | 2.67 | 2.59 | 2918 2821 2779 |
| 1750.4 | 2.90 | 2.69 | 2.61 | 2982 2873 2828 |
| 1775.4 | 2.94 | 2.71 | 2.63 | 3044 2924 2877 |
| 1800.4 | 2.97 | 2.73 | 2.64 | 3105 2975 2925 |
| 1825.4 | 3.00 | 2.75 | 2.65 | 3164 3025 2973 |
| 1850.4 | 3.03 | 2.76 | 2.67 | 3222 3074 3021 |
| 1875.4 | 3.06 | 2.77 | 2.68 | 3279 3124 3068 |

Where some of the whole tensor's principal values are negative and others positive the crystal is hyperbolic, and guides light on cones. These are the ranges over which the number of negative values stays the same, leaving out those narrower than 3 cm⁻¹:

| From (cm⁻¹) | To (cm⁻¹) | Signs |
| --- | --- | --- |
| 156 | 161 | one principal value negative |
| 184 | 191 | one principal value negative |
| 254 | 260 | one principal value negative |
| 262 | 267 | one principal value negative |
| 271 | 275 | one principal value negative |
| 276 | 280 | one principal value negative |
| 282 | 288 | one principal value negative |
| 298 | 308 | one principal value negative |
| 309 | 316 | one principal value negative |
| 324 | 333 | one principal value negative |
| 337 | 340 | one principal value negative |
| 346 | 356 | one principal value negative |
| 357 | 365 | one principal value negative |
| 367 | 372 | one principal value negative |
| 382 | 387 | one principal value negative |
| 390 | 396 | one principal value negative |
| 397 | 409 | one principal value negative |
| 417 | 423 | one principal value negative |
| 430 | 435 | two negative |
| 444 | 452 | one principal value negative |
| 454 | 462 | one principal value negative |
| 467 | 472 | one principal value negative |
| 473 | 478 | two negative |
| 478 | 492 | one principal value negative |
| 492 | 496 | two negative |
| 496 | 515 | one principal value negative |
| 579 | 586 | one principal value negative |
| 604 | 612 | one principal value negative |
| 613 | 629 | one principal value negative |
| 632 | 636 | one principal value negative |
| 691 | 718 | one principal value negative |
| 772 | 782 | two negative |
| 787 | 801 | one principal value negative |
| 805 | 809 | one principal value negative |
| 868 | 873 | one principal value negative |
| 884 | 900 | one principal value negative |
| 901 | 906 | one principal value negative |
| 908 | 923 | one principal value negative |
| 925 | 940 | one principal value negative |
| 944 | 951 | one principal value negative |
| 952 | 959 | two negative |
| 959 | 964 | one principal value negative |
| 965 | 971 | two negative |
| 971 | 1007 | one principal value negative |
| 1027 | 1038 | one principal value negative |
| 1043 | 1053 | one principal value negative |
| 1057 | 1069 | one principal value negative |
| 1109 | 1118 | one principal value negative |
| 1143 | 1169 | one principal value negative |
| 1178 | 1194 | one principal value negative |
| 1369 | 1379 | one principal value negative |
| 1384 | 1392 | one principal value negative |
| 1481 | 1486 | one principal value negative |
| 1494 | 1511 | one principal value negative |

A flat face binds a surface polariton near where ε rises through −1, and a small sphere resonates where it rises through −2. Taking each axis as if it were isotropic, and leaving out crossings that lie within 1 cm⁻¹ of a mode with strength along that axis:

| Axis | ε = −1 (cm⁻¹) | ε = −2 (cm⁻¹) |
| --- | --- | --- |
| x | 159, 241, 279, 290, 299, 313, 320, 329, 339, 371, 383, 394, 404, 435, 438, 460, 470, 491, 503, 606, 621, 633, 638, 711, 770, 778, 916, 927, 959, 992, 1045, 1110, 1484, 1506 | 159, 240, 260, 279, 290, 299, 312, 320, 329, 339, 369, 383, 394, 402, 435, 438, 460, 470, 490, 498, 606, 620, 632, 638, 707, 770, 776, 914, 926, 959, 984, 1044, 1483, 1503 |
| y | 69, 135, 157, 163, 189, 202, 231, 262, 291, 299, 310, 418, 438, 448, 458, 476, 584, 615, 634, 777, 789, 870, 888, 901, 908, 928, 946, 953, 1033, 1047, 1112, 1153, 1184, 1374, 1388, 1482 | 69, 135, 157, 163, 188, 202, 262, 290, 298, 310, 343, 418, 438, 448, 457, 474, 583, 614, 633, 777, 789, 870, 887, 908, 927, 946, 1032, 1046, 1111, 1151, 1182, 1373, 1387 |
| z | 157, 174, 203, 240, 265, 274, 286, 299, 313, 339, 389, 420, 433, 438, 455, 494, 540, 571, 610, 614, 692, 784, 796, 894, 901, 926, 949, 962, 966, 1047, 1065, 1110, 1149, 1184, 1371 | 157, 174, 203, 239, 264, 274, 285, 298, 312, 339, 388, 420, 429, 432, 455, 494, 540, 570, 609, 614, 783, 794, 892, 925, 949, 959, 1046, 1063, 1110, 1148, 1182, 1370 |

With a break of under 0.5 cm⁻¹ taken as none, the widest band in which ε is under −1 is 964.6–992.4 cm⁻¹ along x, 1142.3–1153.2 cm⁻¹ along y and 772.1–784.0 cm⁻¹ along z. Such a band can end within 1 cm⁻¹ of a mode, and so at a crossing that the table leaves out.

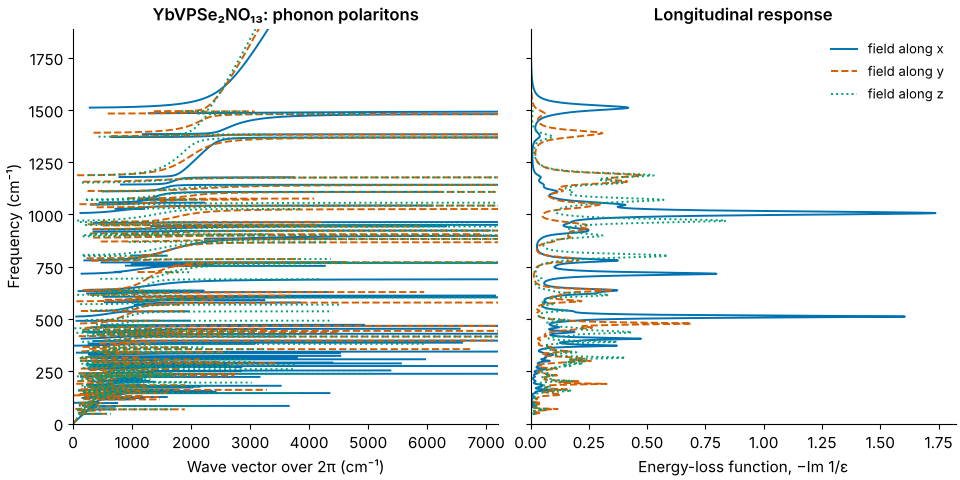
Left: the dispersion of light in polymorph F3 of YbVPSe2NO13, without damping, for a field along each Cartesian axis. No wave travels where a curve is missing. Right: the energy-loss function with the assumed widths, which peaks at the longitudinal frequencies.

The widest ranges over which it is hyperbolic without a break, on a grid with steps of 0.31 cm⁻¹, are 944–1007, 884–940 and 467–515 cm⁻¹.
